# Inelastic neutron scattering: Cs3MgZnNiF9, polymorph F2

The nominal charges in Cs3MgZnNiF9 are Cs +1, Mg +2, Zn +2, Ni +2 and F -1.

The phonons here are calculated in the learned interatomic potential that was used for the structure search.

A neutron that creates a phonon loses that phonon's energy, so the scattering at each momentum transfer Q maps the spectrum. For one mode of angular frequency ω and eigenvector e, the strength is |Σ b·exp(−Q·U·Q/2)·(Q·e)/√m|²·(n + 1)·ħ/(2ω). Σ runs over the primitive cell's N atoms, b is the natural element's coherent scattering length in pymatgen's table, U the atom's mean square displacement, m its mass and n the mode's occupation. The dynamical matrix is taken at Q with the atoms' positions in its phases, so e already holds the phase factor through which the atoms interfere. S(Q, E) is the sum of the strengths in an energy bin, averaged over the directions of Q, and divided by N and by the bin's width. Modes under 0.1 THz are left out.

Polymorph F2 is an ensemble of orderings. This covers ordering F2-1 (P1, 60 atoms) and ordering F2-55 (P1, 60 atoms), which stand for 92% and 8% of its weight at 300 K, each for itself and for any uncalculated orderings that are assigned to it.

## Ordering F2-1

The phonons are the learned potential's, from a supercell of 360 atoms. In each of 40 shells of Q, 0.25 1/Å thick, 100 vectors were drawn at random. The table gives S(Q, E) in thousandths of fm² per meV and atom, averaged over ranges of Q in 1/Å. Empty rows are skipped. Below the optical modes the scattering comes from few of the vectors, and is the least sure. Warming fills the low modes, but its thermal factor also weakens every one-phonon line, so the warm spectrum can lie under the cold one at high energies.

| Energy (meV) | 20 K, Q 0 to 2 | 20 K, Q 2 to 4 | 20 K, Q 4 to 6 | 20 K, Q 6 to 8 | 20 K, Q 8 to 10 | 300 K, Q 2 to 10 |
| --- | --- | --- | --- | --- | --- | --- |
| 0.0 to 1.5 | 0.4 | 0.2 | 7.7 | 6.4 | 31.1 | 86.3 |
| 1.5 to 3.1 | 0.4 | 7.0 | 5.9 | 28.0 | 76.1 | 167.1 |
| 3.1 to 4.6 | 0.5 | 8.4 | 19.8 | 34.2 | 55.7 | 129.5 |
| 4.6 to 6.2 | 0.9 | 11.2 | 28.0 | 61.0 | 91.9 | 162.4 |
| 6.2 to 7.7 | 1.9 | 21.3 | 50.0 | 106.1 | 138.0 | 218.0 |
| 7.7 to 9.2 | 2.5 | 30.1 | 69.4 | 142.7 | 194.9 | 254.3 |
| 9.2 to 10.8 | 2.6 | 30.8 | 76.0 | 153.7 | 221.2 | 243.9 |
| 10.8 to 12.3 | 1.1 | 12.9 | 31.7 | 66.1 | 101.5 | 99.6 |
| 12.3 to 13.8 | 1.0 | 13.0 | 28.3 | 65.5 | 89.2 | 86.6 |
| 13.8 to 15.4 | 2.5 | 20.3 | 45.2 | 102.5 | 137.2 | 120.4 |
| 15.4 to 16.9 | 5.8 | 50.0 | 116.4 | 259.5 | 337.9 | 285.9 |
| 16.9 to 18.5 | 2.1 | 32.9 | 82.2 | 156.1 | 224.5 | 167.0 |
| 18.5 to 20.0 | 2.4 | 25.2 | 54.4 | 101.3 | 142.5 | 105.8 |
| 20.0 to 21.5 | 2.5 | 35.7 | 88.5 | 158.9 | 214.8 | 152.7 |
| 21.5 to 23.1 | 2.2 | 27.7 | 66.6 | 116.2 | 179.5 | 112.8 |
| 23.1 to 24.6 | 3.3 | 27.7 | 66.3 | 131.4 | 175.3 | 112.3 |
| 24.6 to 26.1 | 3.5 | 28.0 | 67.5 | 130.1 | 182.5 | 110.7 |
| 26.1 to 27.7 | 3.6 | 24.8 | 61.9 | 114.3 | 157.9 | 94.6 |
| 27.7 to 29.2 | 2.9 | 19.9 | 49.6 | 92.7 | 132.8 | 75.2 |
| 29.2 to 30.8 | 3.3 | 22.9 | 53.4 | 92.9 | 138.0 | 76.8 |
| 30.8 to 32.3 | 3.6 | 24.2 | 60.9 | 109.5 | 156.8 | 84.8 |
| 32.3 to 33.8 | 3.3 | 24.9 | 62.5 | 109.5 | 162.4 | 85.5 |
| 33.8 to 35.4 | 1.8 | 14.5 | 34.6 | 67.0 | 96.9 | 49.3 |
| 35.4 to 36.9 | 0.8 | 6.8 | 17.1 | 31.6 | 43.8 | 23.1 |
| 36.9 to 38.5 | 0.7 | 5.0 | 12.3 | 22.0 | 31.9 | 15.9 |
| 38.5 to 40.0 | 2.1 | 18.0 | 50.2 | 87.7 | 121.5 | 64.3 |
| 40.0 to 41.5 | 1.9 | 15.2 | 37.7 | 65.9 | 98.1 | 49.3 |
| 41.5 to 43.1 | 2.8 | 15.9 | 45.9 | 74.0 | 117.9 | 55.9 |
| 43.1 to 44.6 | 2.4 | 11.4 | 32.7 | 52.4 | 82.9 | 39.2 |
| 44.6 to 46.1 | 1.3 | 7.0 | 20.1 | 31.7 | 53.1 | 24.1 |
| 46.1 to 47.7 | 0.7 | 3.4 | 9.9 | 15.6 | 23.5 | 11.3 |
| 47.7 to 49.2 | 0.4 | 1.3 | 4.1 | 6.6 | 10.0 | 4.7 |
| 49.2 to 50.8 | 2.2 | 10.1 | 30.5 | 45.3 | 81.9 | 34.8 |
| 50.8 to 52.3 | 1.2 | 4.9 | 14.5 | 18.8 | 31.8 | 14.5 |
| 52.3 to 53.8 | 1.4 | 5.2 | 16.0 | 22.4 | 36.1 | 16.4 |
| 53.8 to 55.4 | 1.7 | 6.1 | 17.9 | 27.3 | 43.3 | 19.2 |
| 55.4 to 56.9 | 1.9 | 5.7 | 16.3 | 23.7 | 40.4 | 17.5 |
| 56.9 to 58.4 | 2.9 | 8.3 | 24.7 | 41.3 | 68.4 | 28.5 |
| 58.4 to 60.0 | 0.3 | 0.8 | 2.6 | 3.3 | 5.9 | 2.6 |

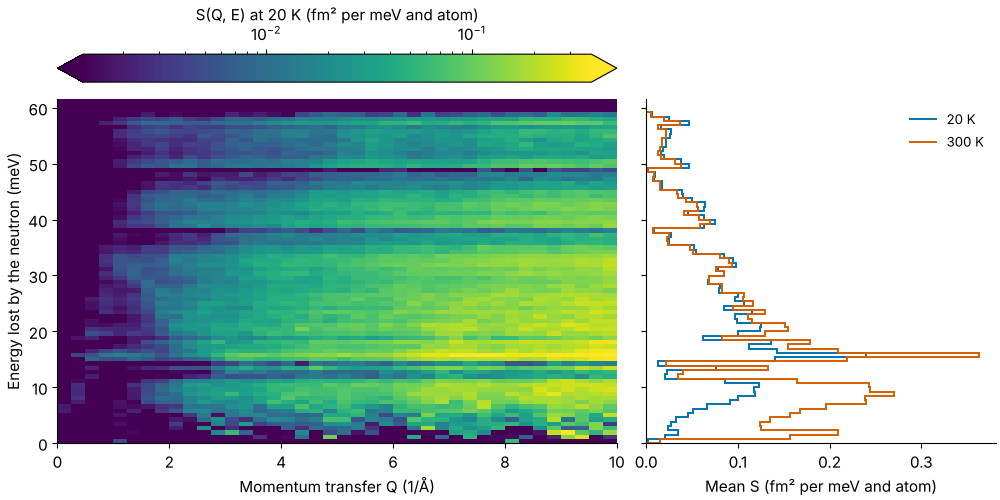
The coherent one-phonon scattering by a powder of ordering F2-1 at 20 K (left, on a logarithmic scale), and its mean over Q from 2 to 10 1/Å at two temperatures (right). The speckle comes from sampling 100 vectors in each shell of Q.

These are the peaks of the mean spectrum at 20 K. A peak is a bin, 0.77 meV wide, that stands over three combined standard errors above the dip between it and any higher one. The search starts after the first bin that lies wholly above 0.1 THz, and at most the ten highest are listed.

| Energy (meV) | THz | S (fm² per meV and atom) | Standard error of S over ten batches of directions |
| --- | --- | --- | --- |
| 10.4 | 2.51 | 0.1235 | ±0.0026 |
| 13.5 | 3.25 | 0.0757 | ±0.0030 |
| 15.8 | 3.81 | 0.2397 | ±0.0040 |
| 18.1 | 4.37 | 0.1360 | ±0.0031 |
| 21.1 | 5.11 | 0.1250 | ±0.0033 |
| 23.5 | 5.67 | 0.1151 | ±0.0032 |
| 25.0 | 6.04 | 0.1068 | ±0.0014 |
| 31.9 | 7.72 | 0.0979 | ±0.0011 |
| 39.6 | 9.58 | 0.0754 | ±0.0012 |
| 42.7 | 10.32 | 0.0636 | ±0.0008 |

## Ordering F2-55

The phonons are the learned potential's, from a supercell of 360 atoms. In each of 40 shells of Q, 0.25 1/Å thick, 100 vectors were drawn at random. The table gives S(Q, E) in thousandths of fm² per meV and atom, averaged over ranges of Q in 1/Å. Empty rows are skipped. Below the optical modes the scattering comes from few of the vectors, and is the least sure. Warming fills the low modes, but its thermal factor also weakens every one-phonon line, so the warm spectrum can lie under the cold one at high energies.

| Energy (meV) | 20 K, Q 0 to 2 | 20 K, Q 2 to 4 | 20 K, Q 4 to 6 | 20 K, Q 6 to 8 | 20 K, Q 8 to 10 | 300 K, Q 2 to 10 |
| --- | --- | --- | --- | --- | --- | --- |
| 0.0 to 1.6 | 0.1 | 17.6 | 2.4 | 11.3 | 24.9 | 123.7 |
| 1.6 to 3.2 | 0.5 | 3.7 | 4.8 | 23.4 | 33.3 | 96.5 |
| 3.2 to 4.8 | 0.5 | 6.8 | 21.2 | 39.2 | 64.4 | 140.4 |
| 4.8 to 6.3 | 1.1 | 12.4 | 26.3 | 75.4 | 88.7 | 171.2 |
| 6.3 to 7.9 | 2.1 | 22.6 | 57.8 | 104.9 | 175.2 | 234.2 |
| 7.9 to 9.5 | 2.2 | 24.8 | 59.4 | 137.5 | 186.4 | 229.3 |
| 9.5 to 11.1 | 2.5 | 31.7 | 82.1 | 167.0 | 236.9 | 255.0 |
| 11.1 to 12.7 | 0.6 | 4.6 | 12.6 | 24.3 | 34.2 | 34.6 |
| 12.7 to 14.3 | 1.3 | 15.1 | 32.4 | 80.0 | 91.1 | 96.2 |
| 14.3 to 15.9 | 4.9 | 35.0 | 81.6 | 178.7 | 235.7 | 207.8 |
| 15.9 to 17.4 | 4.5 | 39.9 | 94.2 | 200.7 | 259.5 | 215.5 |
| 17.4 to 19.0 | 3.1 | 39.1 | 86.9 | 169.8 | 232.1 | 175.9 |
| 19.0 to 20.6 | 1.7 | 19.5 | 53.3 | 93.8 | 122.1 | 90.8 |
| 20.6 to 22.2 | 2.5 | 33.8 | 79.1 | 147.9 | 204.8 | 138.0 |
| 22.2 to 23.8 | 3.2 | 33.0 | 76.5 | 138.2 | 198.4 | 126.4 |
| 23.8 to 25.4 | 2.0 | 19.6 | 46.8 | 93.9 | 117.9 | 76.4 |
| 25.4 to 27.0 | 3.6 | 33.9 | 82.1 | 149.9 | 206.9 | 124.9 |
| 27.0 to 28.6 | 3.3 | 26.6 | 61.4 | 113.5 | 151.5 | 91.1 |
| 28.6 to 30.1 | 2.3 | 20.9 | 51.1 | 89.0 | 131.0 | 73.3 |
| 30.1 to 31.7 | 2.5 | 20.1 | 52.3 | 92.1 | 137.5 | 73.9 |
| 31.7 to 33.3 | 3.2 | 23.8 | 61.8 | 106.7 | 165.8 | 84.9 |
| 33.3 to 34.9 | 2.6 | 18.2 | 45.0 | 79.8 | 122.8 | 61.6 |
| 34.9 to 36.5 | 1.4 | 9.2 | 23.0 | 41.9 | 61.5 | 30.9 |
| 36.5 to 38.1 | 1.8 | 11.9 | 29.4 | 53.3 | 83.8 | 40.0 |
| 38.1 to 39.7 | 2.6 | 16.0 | 39.9 | 74.7 | 105.2 | 52.8 |
| 39.7 to 41.2 | 1.9 | 11.6 | 27.6 | 51.8 | 74.1 | 36.7 |
| 41.2 to 42.8 | 1.4 | 8.3 | 21.6 | 37.0 | 57.8 | 27.5 |
| 42.8 to 44.4 | 1.5 | 8.9 | 25.0 | 41.4 | 62.9 | 30.2 |
| 44.4 to 46.0 | 1.3 | 7.1 | 20.2 | 30.2 | 48.8 | 23.1 |
| 46.0 to 47.6 | 1.5 | 7.8 | 22.3 | 36.1 | 58.2 | 26.8 |
| 47.6 to 49.2 | 2.0 | 8.3 | 23.4 | 33.0 | 52.9 | 25.1 |
| 49.2 to 50.8 | 1.7 | 7.0 | 20.8 | 28.2 | 52.2 | 22.7 |
| 50.8 to 52.3 | 1.4 | 7.4 | 22.3 | 34.5 | 58.5 | 25.4 |
| 52.3 to 53.9 | 1.0 | 3.7 | 11.2 | 16.6 | 28.1 | 12.1 |
| 53.9 to 55.5 | 0.8 | 3.7 | 11.8 | 18.1 | 27.3 | 12.4 |
| 55.5 to 57.1 | 0.6 | 1.8 | 6.0 | 8.7 | 15.9 | 6.5 |
| 57.1 to 58.7 | 2.9 | 8.0 | 25.3 | 40.6 | 67.3 | 28.1 |
| 58.7 to 60.3 | 1.5 | 4.1 | 15.6 | 21.8 | 41.4 | 16.4 |
| 60.3 to 61.9 | 0.2 | 0.7 | 1.9 | 2.6 | 6.0 | 2.2 |

These are the peaks of the mean spectrum at 20 K. A peak is a bin, 0.79 meV wide, that stands over three combined standard errors above the dip between it and any higher one. The search starts after the first bin that lies wholly above 0.1 THz, and at most the ten highest are listed.

| Energy (meV) | THz | S (fm² per meV and atom) | Standard error of S over ten batches of directions |
| --- | --- | --- | --- |
| 8.3 | 2.01 | 0.1145 | ±0.0046 |
| 10.7 | 2.59 | 0.1316 | ±0.0033 |
| 15.5 | 3.74 | 0.1723 | ±0.0053 |
| 17.8 | 4.31 | 0.1785 | ±0.0037 |
| 22.6 | 5.47 | 0.1329 | ±0.0031 |
| 26.6 | 6.42 | 0.1323 | ±0.0024 |
| 29.7 | 7.19 | 0.0811 | ±0.0016 |
| 32.9 | 7.96 | 0.0910 | ±0.0016 |
| 34.5 | 8.34 | 0.0692 | ±0.0006 |
| 39.3 | 9.49 | 0.0603 | ±0.0010 |

## Limits

As a test, six supercells were drawn from the harmonic phonons' own distribution of displacements, with zero-point motion. This is the rms force that the harmonic constants miss in them, as a share of the whole, at the first of 100, 300 and 600 K where it passes 40%. A large share need not shift an element's mean frequency much.

| T (K) | All atoms of ordering F2-1 | F | Mg | Ni | Zn | Cs |
| --- | --- | --- | --- | --- | --- | --- |
| 300 | 33% | 32% | 42% | 29% | 39% | 25% |

| T (K) | All atoms of ordering F2-55 | F | Mg | Zn | Ni | Cs |
| --- | --- | --- | --- | --- | --- | --- |
| 600 | 41% | 39% | 45% | 48% | 41% | 38% |

The bars cover the sampling alone. Incoherent scattering, absorption, scattering by several phonons and the modes' widths are left out, as is which Q and E an instrument can reach. For Mg in ordering F2-1 42% of the rms force isn't harmonic at 300 K, so that element's motion is rough from there. In ordering F2-55 41% of the rms force at 600 K isn't harmonic, so its values at that temperature and above are rough. No separate long-range electric term is added to the phonons, so the splitting of longitudinal from transverse optical modes is missing at Γ and rough near it. The potential has no spins, and magnetic scattering is left out.
